# Piezoelectricity, polarisation and second harmonics: Na15TaVSbO15, polymorph F1

The nominal charges in Na15TaVSbO15 are Na +1, Ta +5, V +5, Sb +5 and O -2.

The state of this polymorph that was run is F1-1.

## Strained cells

The point group m has no inversion centre, so a strain can polarise the crystal. The relaxed cell was strained in each of the six ways, in both senses, with the atoms held at their fractional places. Each cell gave its polarisation as a Berry phase, its stress and its forces, in r²SCAN+rVV10 in our DFT code, on a mesh of 5×4×4 k-points. Shears are engineering strains, and a positive stress is a tension. The phases are along the cell's three vectors, in cycles, and only their changes mean anything. For each cell our DFT code printed the axis, the mesh, and the electronic, ionic and total phases, and returned the stress in GPa, as xx, yy, zz, yz, xz and xy, and the forces in eV/Å:

```
strain xx +1%
b1 5×4×4 0.81805807 134.16586155 134.98391962
b2 5×4×4 -0.14935484 132.41734717 132.26799233
b3 5×4×4 -0.14935484 132.41734717 132.26799233
stress 1.7319 0.6904 0.5777 0.0000 -0.1225 0.0000
O1 0.03528 0.00000 0.03052
O2 0.13585 -0.13573 0.00339
O3 -0.06046 0.00000 -0.02327
O4 0.13585 0.13573 0.00339
O5 -0.14849 0.00000 0.15153
O6 0.04318 0.00000 0.10216
O7 0.09147 -0.02098 -0.00211
O8 -0.09591 -0.03908 0.00415
O9 0.09147 0.02098 -0.00211
O10 -0.09591 0.03908 0.00415
O11 -0.10774 0.00000 -0.13296
O12 0.15672 -0.08942 -0.08465
O13 -0.16196 -0.09360 0.00696
O14 0.15672 0.08942 -0.08465
O15 -0.16196 0.09360 0.00696
Na1 -0.02189 -0.00973 0.00274
Na2 -0.02787 -0.00008 -0.00412
Na3 0.02040 0.01354 0.00295
Na4 0.00739 0.00997 0.00016
Na5 -0.00927 0.00000 -0.00667
Na6 0.00739 -0.00997 0.00016
Na7 0.02040 -0.01354 0.00295
Na8 0.00936 -0.00417 0.00944
Na9 0.00889 -0.03014 -0.00282
Na10 0.05314 0.00000 -0.02085
Na11 0.00889 0.03014 -0.00282
Na12 0.00936 0.00417 0.00944
Na13 -0.02787 0.00008 -0.00412
Na14 -0.02189 0.00973 0.00274
Na15 -0.00612 0.00000 0.01364
V1 -0.02910 0.00000 -0.01258
Sb1 0.03284 0.00000 -0.01528
Ta1 -0.04814 0.00000 0.04156

strain xx -1%
b1 5×4×4 0.81920648 134.16586155 134.98506803
b2 5×4×4 -0.14792481 132.41734717 132.26942236
b3 5×4×4 -0.14792481 132.41734717 132.26942236
stress -1.8048 -0.7560 -0.6062 0.0000 0.1478 0.0000
O1 -0.03585 0.00000 -0.03210
O2 -0.13727 0.14381 -0.00341
O3 0.06200 0.00000 0.02204
O4 -0.13727 -0.14381 -0.00341
O5 0.14696 0.00000 -0.15696
O6 -0.03866 0.00000 -0.10223
O7 -0.09441 0.02287 0.00260
O8 0.10069 0.04303 -0.00557
O9 -0.09441 -0.02287 0.00260
O10 0.10069 -0.04303 -0.00557
O11 0.10383 0.00000 0.13242
O12 -0.16093 0.09505 0.09055
O13 0.16661 0.09933 -0.00692
O14 -0.16093 -0.09505 0.09055
O15 0.16661 -0.09933 -0.00692
Na1 0.02316 0.01045 -0.00221
Na2 0.02913 0.00031 0.00454
Na3 -0.02025 -0.01603 -0.00331
Na4 -0.00727 -0.01235 0.00021
Na5 0.01296 0.00000 0.00822
Na6 -0.00727 0.01235 0.00021
Na7 -0.02025 0.01603 -0.00331
Na8 -0.00997 0.00446 -0.01024
Na9 -0.01004 0.03168 0.00353
Na10 -0.05581 0.00000 0.02351
Na11 -0.01004 -0.03168 0.00353
Na12 -0.00997 -0.00446 -0.01024
Na13 0.02913 -0.00031 0.00454
Na14 0.02316 -0.01045 -0.00221
Na15 0.00312 0.00000 -0.01615
V1 0.03575 0.00000 0.01699
Sb1 -0.03572 0.00000 0.01831
Ta1 0.04251 0.00000 -0.05364

strain yy +1%
b1 5×4×4 0.81564064 134.16586155 134.98150219
b2 5×4×4 -0.14768948 132.41734717 132.26965770
b3 5×4×4 -0.14768948 132.41734717 132.26965770
stress 0.6903 1.8817 0.4441 0.0000 -0.0670 0.0000
O1 -0.00716 0.00000 0.05043
O2 0.16903 -0.26566 -0.00625
O3 0.00131 0.00000 -0.02828
O4 0.16903 0.26566 -0.00625
O5 -0.03542 0.00000 0.05672
O6 0.01095 0.00000 0.06889
O7 0.03985 -0.07584 -0.00458
O8 -0.03337 -0.09568 0.01657
O9 0.03985 0.07584 -0.00458
O10 -0.03337 0.09568 0.01657
O11 -0.00481 0.00000 -0.04491
O12 0.06954 -0.18742 -0.07307
O13 -0.10565 -0.18315 -0.01035
O14 0.06954 0.18742 -0.07307
O15 -0.10565 0.18315 -0.01035
Na1 -0.01169 -0.01717 0.01034
Na2 -0.02432 0.04134 0.00414
Na3 0.00306 0.01074 0.00571
Na4 0.00055 0.02138 -0.01912
Na5 0.00592 0.00000 -0.00879
Na6 0.00055 -0.02138 -0.01912
Na7 0.00306 -0.01074 0.00571
Na8 0.00349 -0.04902 0.00310
Na9 0.00600 -0.04427 -0.00487
Na10 0.02191 0.00000 -0.00857
Na11 0.00600 0.04427 -0.00487
Na12 0.00349 0.04902 0.00310
Na13 -0.02432 -0.04134 0.00414
Na14 -0.01169 0.01717 0.01034
Na15 -0.01992 0.00000 0.01333
V1 -0.25199 0.00000 -0.00077
Sb1 0.01196 0.00000 -0.01566
Ta1 0.03428 0.00000 0.07432

strain yy -1%
b1 5×4×4 0.82162768 134.16586155 134.98748923
b2 5×4×4 -0.14961119 132.41734717 132.26773598
b3 5×4×4 -0.14961119 132.41734717 132.26773598
stress -0.7562 -1.9954 -0.4552 0.0000 0.0832 0.0000
O1 0.00841 0.00000 -0.05232
O2 -0.18257 0.28236 0.00705
O3 -0.00201 0.00000 0.02625
O4 -0.18257 -0.28236 0.00705
O5 0.03400 0.00000 -0.05502
O6 -0.00794 0.00000 -0.06649
O7 -0.04282 0.07952 0.00515
O8 0.03818 0.10168 -0.01845
O9 -0.04282 -0.07952 0.00515
O10 0.03818 -0.10168 -0.01845
O11 0.00000 0.00000 0.03970
O12 -0.07545 0.19495 0.07950
O13 0.11173 0.18983 0.01131
O14 -0.07545 -0.19495 0.07950
O15 0.11173 -0.18983 0.01131
Na1 0.01345 0.01690 -0.01010
Na2 0.02672 -0.04626 -0.00439
Na3 -0.00147 -0.01116 -0.00645
Na4 -0.00053 -0.02251 0.01957
Na5 -0.00578 0.00000 0.00999
Na6 -0.00053 0.02251 0.01957
Na7 -0.00147 0.01116 -0.00645
Na8 -0.00398 0.05364 -0.00305
Na9 -0.00754 0.04588 0.00561
Na10 -0.02491 0.00000 0.00918
Na11 -0.00754 -0.04588 0.00561
Na12 -0.00398 -0.05364 -0.00305
Na13 0.02672 0.04626 -0.00439
Na14 0.01345 -0.01690 -0.01010
Na15 0.02081 0.00000 -0.01502
V1 0.28001 0.00000 0.00345
Sb1 -0.01567 0.00000 0.01896
Ta1 -0.03837 0.00000 -0.09018

strain zz +1%
b1 5×4×4 0.82154290 134.16586155 134.98740445
b2 5×4×4 -0.14885174 132.41734717 132.26849544
b3 5×4×4 -0.14885174 132.41734717 132.26849544
stress 0.5744 0.4362 1.8590 0.0000 0.0789 0.0000
O1 0.03104 0.00000 0.17150
O2 0.03066 -0.03963 0.00346
O3 -0.03628 0.00000 -0.17298
O4 0.03066 0.03963 0.00346
O5 -0.16715 0.00000 0.25534
O6 0.12748 0.00000 0.39461
O7 0.01766 -0.04114 -0.02926
O8 -0.01672 -0.03307 0.01264
O9 0.01766 0.04114 -0.02926
O10 -0.01672 0.03307 0.01264
O11 -0.19592 0.00000 -0.35183
O12 0.04855 -0.03299 -0.02634
O13 -0.03354 -0.02210 0.02354
O14 0.04855 0.03299 -0.02634
O15 -0.03354 0.02210 0.02354
Na1 -0.02032 0.02517 -0.01561
Na2 -0.01138 -0.00313 -0.01379
Na3 0.01361 0.00238 0.00754
Na4 0.01017 -0.01412 -0.02390
Na5 0.01816 0.00000 0.03255
Na6 0.01017 0.01412 -0.02390
Na7 0.01361 -0.00238 0.00754
Na8 0.00789 0.01197 0.01397
Na9 0.00468 -0.01778 0.00100
Na10 0.01256 0.00000 0.03582
Na11 0.00468 0.01778 0.00100
Na12 0.00789 -0.01197 0.01397
Na13 -0.01138 0.00313 -0.01379
Na14 -0.02032 -0.02517 -0.01561
Na15 -0.02465 0.00000 -0.03259
V1 0.27238 0.00000 0.10451
Sb1 -0.00880 0.00000 0.00666
Ta1 -0.13134 0.00000 -0.35012

strain zz -1%
b1 5×4×4 0.81569856 134.16586155 134.98156011
b2 5×4×4 -0.14843144 132.41734717 132.26891573
b3 5×4×4 -0.14843144 132.41734717 132.26891573
stress -0.6100 -0.4634 -2.0270 0.0000 -0.1155 0.0000
O1 -0.03734 0.00000 -0.19204
O2 -0.03121 0.04087 -0.00442
O3 0.04298 0.00000 0.19003
O4 -0.03121 -0.04087 -0.00442
O5 0.17758 0.00000 -0.26664
O6 -0.13824 0.00000 -0.42848
O7 -0.01644 0.04135 0.02922
O8 0.01731 0.03403 -0.01129
O9 -0.01644 -0.04135 0.02922
O10 0.01731 -0.03403 -0.01129
O11 0.20769 0.00000 0.37025
O12 -0.04920 0.03252 0.02499
O13 0.03149 0.01971 -0.02466
O14 -0.04920 -0.03252 0.02499
O15 0.03149 -0.01971 -0.02466
Na1 0.02067 -0.02885 0.01955
Na2 0.01241 0.00373 0.01593
Na3 -0.01281 -0.00407 -0.00881
Na4 -0.00925 0.01522 0.02742
Na5 -0.01958 0.00000 -0.03772
Na6 -0.00925 -0.01522 0.02742
Na7 -0.01281 0.00407 -0.00881
Na8 -0.00978 -0.01175 -0.01734
Na9 -0.00492 0.01903 -0.00174
Na10 -0.01537 0.00000 -0.04069
Na11 -0.00492 -0.01903 -0.00174
Na12 -0.00978 0.01175 -0.01734
Na13 0.01241 -0.00373 0.01593
Na14 0.02067 0.02885 0.01955
Na15 0.02601 0.00000 0.03770
V1 -0.29555 0.00000 -0.11238
Sb1 0.00680 0.00000 -0.00327
Ta1 0.14852 0.00000 0.38553

strain yz +2%
b1 5×4×4 0.81863396 134.16586155 134.98449551
b2 5×4×4 -0.14514865 132.41734717 132.27219853
b3 5×4×4 -0.15221271 132.41734717 132.26513447
stress -0.0209 0.0064 -0.0144 1.0327 0.0087 -0.1582
O1 -0.00043 0.11356 -0.00158
O2 -0.01343 0.00841 -0.04615
O3 0.00153 -0.06390 0.00095
O4 0.01218 0.01098 0.04606
O5 -0.00116 0.05619 0.00293
O6 0.00054 0.08554 0.00098
O7 0.04512 -0.03231 -0.09474
O8 0.02862 0.06355 -0.08577
O9 -0.04516 -0.03317 0.09544
O10 -0.02557 0.06185 0.08263
O11 -0.00063 -0.07224 -0.00247
O12 0.08296 -0.12563 -0.05620
O13 0.00124 0.00788 0.00117
O14 -0.08878 -0.12962 0.06205
O15 -0.00180 0.01112 0.00112
Na1 -0.00812 0.02448 0.03640
Na2 -0.01098 -0.00295 0.00696
Na3 0.02056 0.00946 0.00556
Na4 0.00200 -0.03412 -0.00480
Na5 -0.00101 0.00327 0.00041
Na6 -0.00234 -0.03757 0.00718
Na7 -0.01958 0.01007 -0.00550
Na8 0.02498 0.00987 -0.00373
Na9 0.01735 -0.01741 -0.04403
Na10 -0.00161 -0.00904 0.00052
Na11 -0.01935 -0.01879 0.04570
Na12 -0.02759 0.00914 0.00212
Na13 0.01250 -0.00284 -0.00728
Na14 0.01000 0.02721 -0.03740
Na15 0.00128 0.00935 -0.00043
V1 0.00222 0.01600 -0.00116
Sb1 -0.00127 -0.01866 0.00076
Ta1 0.00573 0.06035 -0.00773

strain yz -2%
b1 5×4×4 0.81863397 134.16586155 134.98449552
b2 5×4×4 -0.15221270 132.41734717 132.26513447
b3 5×4×4 -0.14514865 132.41734717 132.27219852
stress -0.0209 0.0064 -0.0144 -1.0327 0.0087 0.1582
O1 -0.00043 -0.11356 -0.00158
O2 0.01218 -0.01098 0.04606
O3 0.00153 0.06390 0.00095
O4 -0.01343 -0.00841 -0.04615
O5 -0.00116 -0.05619 0.00293
O6 0.00054 -0.08554 0.00098
O7 -0.04516 0.03317 0.09544
O8 -0.02557 -0.06185 0.08263
O9 0.04512 0.03231 -0.09474
O10 0.02862 -0.06355 -0.08577
O11 -0.00063 0.07224 -0.00247
O12 -0.08878 0.12962 0.06205
O13 -0.00180 -0.01112 0.00112
O14 0.08296 0.12563 -0.05620
O15 0.00124 -0.00788 0.00117
Na1 0.01000 -0.02721 -0.03740
Na2 0.01250 0.00284 -0.00728
Na3 -0.01958 -0.01007 -0.00550
Na4 -0.00234 0.03757 0.00718
Na5 -0.00101 -0.00327 0.00041
Na6 0.00200 0.03412 -0.00480
Na7 0.02056 -0.00946 0.00556
Na8 -0.02759 -0.00914 0.00212
Na9 -0.01935 0.01879 0.04570
Na10 -0.00161 0.00904 0.00052
Na11 0.01735 0.01741 -0.04403
Na12 0.02498 -0.00987 -0.00373
Na13 -0.01098 0.00295 0.00696
Na14 -0.00812 -0.02448 0.03640
Na15 0.00128 -0.00935 -0.00043
V1 0.00222 -0.01600 -0.00116
Sb1 -0.00127 0.01866 0.00076
Ta1 0.00573 -0.06035 -0.00773

strain xz +2%
b1 5×4×4 0.81448408 134.16586155 134.98034563
b2 5×4×4 -0.14985605 132.41734717 132.26749112
b3 5×4×4 -0.14985605 132.41734717 132.26749112
stress -0.2833 -0.1716 0.1635 0.0000 1.2266 0.0000
O1 0.08289 0.00000 0.08853
O2 -0.00443 0.01882 0.03191
O3 -0.05683 0.00000 -0.10315
O4 -0.00443 -0.01882 0.03191
O5 0.23797 0.00000 -0.28271
O6 0.17114 0.00000 0.21087
O7 -0.00834 0.03296 0.05942
O8 0.01892 0.01380 -0.06076
O9 -0.00834 -0.03296 0.05942
O10 0.01892 -0.01380 -0.06076
O11 -0.21571 0.00000 -0.32518
O12 -0.12272 0.07688 0.06698
O13 0.05886 0.01245 -0.02156
O14 -0.12272 -0.07688 0.06698
O15 0.05886 -0.01245 -0.02156
Na1 0.00102 -0.00859 -0.02838
Na2 -0.01397 -0.01438 -0.02377
Na3 0.01316 0.02162 0.01973
Na4 -0.00065 0.00632 0.00081
Na5 -0.00697 0.00000 0.03603
Na6 -0.00065 -0.00632 0.00081
Na7 0.01316 -0.02162 0.01973
Na8 0.01928 0.03966 0.02232
Na9 -0.00921 0.01737 0.01678
Na10 -0.03252 0.00000 0.05387
Na11 -0.00921 -0.01737 0.01678
Na12 0.01928 -0.03966 0.02232
Na13 -0.01397 0.01438 -0.02377
Na14 0.00102 0.00859 -0.02838
Na15 0.01847 0.00000 -0.04540
V1 -0.00213 0.00000 0.51921
Sb1 -0.02091 0.00000 -0.00012
Ta1 -0.07921 0.00000 -0.31898

strain xz -2%
b1 5×4×4 0.82275431 134.16586155 134.98861586
b2 5×4×4 -0.14744109 132.41734717 132.26990608
b3 5×4×4 -0.14744109 132.41734717 132.26990608
stress 0.2565 0.1278 -0.2229 0.0000 -1.2591 0.0000
O1 -0.09022 0.00000 -0.09796
O2 0.00345 -0.01653 -0.03143
O3 0.06660 0.00000 0.11185
O4 0.00345 0.01653 -0.03143
O5 -0.21720 0.00000 0.25657
O6 -0.17236 0.00000 -0.22262
O7 0.00854 -0.03084 -0.05876
O8 -0.01695 -0.01036 0.05950
O9 0.00854 0.03084 -0.05876
O10 -0.01695 0.01036 0.05950
O11 0.23023 0.00000 0.34765
O12 0.11877 -0.07182 -0.06177
O13 -0.05953 -0.01426 0.02309
O14 0.11877 0.07182 -0.06177
O15 -0.05953 0.01426 0.02309
Na1 -0.00027 0.00775 0.02843
Na2 0.01567 0.01487 0.02502
Na3 -0.01291 -0.02395 -0.02048
Na4 0.00047 -0.00684 0.00013
Na5 0.00238 0.00000 -0.03665
Na6 0.00047 0.00684 0.00013
Na7 -0.01291 0.02395 -0.02048
Na8 -0.02262 -0.03961 -0.02617
Na9 0.00871 -0.01482 -0.01572
Na10 0.02790 0.00000 -0.05337
Na11 0.00871 0.01482 -0.01572
Na12 -0.02262 0.03961 -0.02617
Na13 0.01567 -0.01487 0.02502
Na14 -0.00027 -0.00775 0.02843
Na15 -0.01335 0.00000 0.04595
V1 -0.03351 0.00000 -0.51639
Sb1 0.01728 0.00000 0.00117
Ta1 0.09561 0.00000 0.32011

strain xy +2%
b1 5×4×4 0.81871481 134.16586155 134.98457636
b2 5×4×4 -0.15317337 132.41734717 132.26417380
b3 5×4×4 -0.14412374 132.41734717 132.27322344
stress -0.0799 -0.0891 -0.0182 -0.1589 0.0130 1.6619
O1 0.00170 -0.02489 -0.00066
O2 -0.25073 0.34297 -0.00543
O3 -0.00017 -0.00663 -0.00210
O4 0.23109 0.31525 0.00659
O5 -0.00040 -0.01826 -0.00021
O6 0.00161 0.02676 -0.00078
O7 -0.05902 0.08857 0.03446
O8 -0.08493 -0.08503 0.00953
O9 0.04723 0.08081 -0.03413
O10 0.09685 -0.09775 -0.01201
O11 -0.00345 0.00795 -0.00217
O12 -0.16003 0.17393 0.12772
O13 -0.19952 -0.19811 -0.04568
O14 0.14866 0.15766 -0.11145
O15 0.22060 -0.21816 0.04898
Na1 -0.03305 -0.03807 -0.01977
Na2 -0.00527 -0.06285 -0.02550
Na3 0.04234 0.02633 0.02106
Na4 0.03675 0.00707 0.00364
Na5 0.00136 0.01927 0.00185
Na6 -0.03759 0.01251 -0.00283
Na7 -0.04457 0.02926 -0.02151
Na8 -0.00130 0.00825 0.03303
Na9 -0.06403 0.02429 0.02873
Na10 -0.00596 0.03936 0.00159
Na11 0.06099 0.01833 -0.02729
Na12 0.00067 0.00485 -0.03265
Na13 0.01082 -0.05919 0.02503
Na14 0.03730 -0.04036 0.01936
Na15 0.00113 -0.06026 -0.00224
V1 0.02221 -0.55972 0.00077
Sb1 -0.00233 0.05623 0.00204
Ta1 -0.00896 0.02963 -0.01801

strain xy -2%
b1 5×4×4 0.81871481 134.16586155 134.98457636
b2 5×4×4 -0.14412373 132.41734717 132.27322344
b3 5×4×4 -0.15317337 132.41734717 132.26417381
stress -0.0799 -0.0891 -0.0182 0.1589 0.0130 -1.6619
O1 0.00170 0.02489 -0.00066
O2 0.23109 -0.31525 0.00659
O3 -0.00017 0.00663 -0.00210
O4 -0.25073 -0.34297 -0.00543
O5 -0.00040 0.01826 -0.00021
O6 0.00161 -0.02676 -0.00078
O7 0.04723 -0.08081 -0.03413
O8 0.09685 0.09775 -0.01201
O9 -0.05902 -0.08857 0.03446
O10 -0.08493 0.08503 0.00953
O11 -0.00345 -0.00795 -0.00217
O12 0.14866 -0.15766 -0.11145
O13 0.22060 0.21816 0.04898
O14 -0.16003 -0.17393 0.12772
O15 -0.19952 0.19811 -0.04568
Na1 0.03730 0.04036 0.01936
Na2 0.01082 0.05919 0.02503
Na3 -0.04457 -0.02926 -0.02151
Na4 -0.03759 -0.01251 -0.00283
Na5 0.00136 -0.01927 0.00185
Na6 0.03675 -0.00707 0.00364
Na7 0.04234 -0.02633 0.02106
Na8 0.00067 -0.00485 -0.03265
Na9 0.06099 -0.01833 -0.02729
Na10 -0.00596 -0.03936 0.00159
Na11 -0.06403 -0.02429 0.02873
Na12 -0.00130 -0.00825 0.03303
Na13 -0.00527 0.06285 -0.02550
Na14 -0.03305 0.03807 -0.01977
Na15 0.00113 0.06026 -0.00224
V1 0.02221 0.55972 0.00077
Sb1 -0.00233 -0.05623 0.00204
Ta1 -0.00896 -0.02963 -0.01801
```

A change of one cycle is a polarisation of one electron's charge times that vector over the volume. For the strain xy the phases change by 0.00000, -0.00905, 0.00905 over 4%. Multiplying by the unstrained vectors, dividing by 441.00 Å³ and by the strain, and taking 1 e/Å² as 16.022 C/m² gives 0.000, 0.080, 0.000 C/m² along x, y and z. Here and below a 3×6 matrix has the polarisation along x, y and z as rows and the strains xx, yy, zz, yz, xz and xy as columns. With the atoms held, and averaged over the symmetry, the piezoelectric tensor e in C/m² is:

```
-0.040   0.078  -0.032   0.000  -0.023   0.000
 0.000   0.000   0.000  -0.063   0.000   0.080
-0.011  -0.059   0.057   0.000  -0.041   0.000
```

Real atoms don't stay put. The strain's forces on them, Λ, shift them by Φ⁻¹Λ, where Φ is the force constants, and the Born charges turn those shifts into a polarisation. The shifts, in Å for a strain of 1, are the following for one atom of each site, along x, y and z:

| Site | xx | yy | zz | yz | xz | xy |
| --- | --- | --- | --- | --- | --- | --- |
| O1 | -0.09 0.00 -0.19 | -0.47 0.00 0.60 | 0.08 0.00 0.99 | 0.00 0.89 0.00 | 0.35 0.00 0.60 | 0.00 -0.08 0.00 |
| O2 | 0.44 -0.16 0.45 | 1.03 -0.85 -0.38 | -0.22 0.00 -0.72 | -0.12 0.27 0.22 | 0.10 0.03 -0.36 | -0.60 0.86 -0.12 |
| O3 | -0.42 0.00 -0.05 | 0.49 0.00 0.33 | -0.37 0.00 -1.50 | 0.00 -0.55 0.00 | -0.30 0.00 -0.33 | 0.00 0.27 0.00 |
| O5 | -0.35 0.00 1.45 | 0.29 0.00 -0.78 | 0.10 0.00 0.54 | 0.00 1.74 0.00 | 0.08 0.00 -2.43 | 0.00 -0.27 0.00 |
| O6 | 0.05 0.00 -0.15 | -0.55 0.00 -0.10 | 0.58 0.00 1.92 | 0.00 0.73 0.00 | 1.13 0.00 0.58 | 0.00 -0.36 0.00 |
| O7 | 0.80 -0.08 0.08 | 0.30 -0.82 0.45 | -0.10 -0.19 -0.15 | 0.19 -0.10 -0.74 | -0.03 0.19 0.66 | -0.60 0.66 0.12 |
| O8 | -0.97 -0.19 -0.33 | 0.05 -0.89 0.29 | -0.15 0.02 -0.32 | 0.16 0.32 -0.51 | 0.07 0.09 -0.29 | -0.67 -0.27 -0.15 |
| O11 | -0.87 0.00 0.95 | 1.12 0.00 -0.80 | -0.47 0.00 -2.03 | 0.00 -0.64 0.00 | 0.62 0.00 -2.66 | 0.00 0.74 0.00 |
| O12 | 1.46 -0.20 -0.29 | 0.18 -0.93 -0.06 | 0.12 -0.10 0.35 | 0.73 -1.08 0.58 | -1.07 0.14 0.15 | -0.49 0.31 0.26 |
| O13 | -0.51 -0.12 -0.43 | -0.34 -0.96 -0.45 | 0.07 0.03 0.66 | 0.00 -0.24 -0.45 | -0.14 -0.06 0.60 | -0.73 -0.86 -0.13 |
| Na1 | -0.86 -0.40 -0.17 | -1.09 -0.14 0.00 | -0.15 0.32 -0.12 | 0.07 0.51 0.13 | 0.34 -0.21 -0.20 | -0.39 -1.15 -0.43 |
| Na2 | -0.58 -0.10 -0.10 | -0.55 1.01 0.58 | -0.16 0.02 -0.64 | 0.00 -0.41 -0.04 | -0.29 0.02 -0.51 | 0.31 -0.68 -0.25 |
| Na3 | 0.32 0.03 -0.07 | -0.37 0.42 0.18 | 0.42 -0.38 0.16 | 0.55 0.10 0.38 | 0.31 0.14 0.65 | 0.50 0.18 0.11 |
| Na4 | 0.29 0.54 0.17 | 0.23 0.54 -0.81 | 0.04 -0.38 -1.36 | -0.18 -0.82 0.39 | -0.10 -0.39 -0.16 | 0.86 0.74 -0.13 |
| Na5 | -0.37 0.00 -0.70 | -0.28 0.00 -0.07 | 0.38 0.00 1.28 | 0.00 -0.06 0.00 | 0.04 0.00 1.03 | 0.00 0.08 0.00 |
| Na8 | 0.11 0.29 0.13 | 0.10 -0.98 0.25 | 0.00 0.08 1.27 | 0.28 0.06 -0.68 | 0.20 0.17 0.67 | -0.36 0.17 0.62 |
| Na9 | -0.38 -1.09 -0.09 | -0.50 -1.67 0.38 | -0.17 -0.26 -0.13 | 0.75 0.35 -0.77 | -0.04 0.49 0.22 | -1.29 -0.21 0.17 |
| Na10 | 1.67 0.00 -0.88 | -0.01 0.00 -0.50 | 0.84 0.00 3.11 | 0.00 -0.44 0.00 | -0.52 0.00 2.01 | 0.00 0.52 0.00 |
| Na15 | 0.03 0.00 0.59 | 0.65 0.00 0.88 | -0.57 0.00 -1.73 | 0.00 0.32 0.00 | 0.02 0.00 -0.90 | 0.00 -0.47 0.00 |
| V1 | -0.14 0.00 0.79 | 0.70 0.00 -0.56 | -0.13 0.00 -0.81 | 0.00 0.41 0.00 | 0.12 0.00 -1.37 | 0.00 0.38 0.00 |
| Sb1 | -0.11 0.00 -0.16 | 0.15 0.00 0.39 | -0.17 0.00 -0.23 | 0.00 0.20 0.00 | -0.02 0.00 0.18 | 0.00 0.19 0.00 |
| Ta1 | 0.35 0.00 -0.34 | -0.16 0.00 -0.26 | 0.33 0.00 0.47 | 0.00 -0.47 0.00 | -0.22 0.00 0.42 | 0.00 -0.49 0.00 |

They add this to e, in C/m²:

```
-0.045  -0.271   0.163   0.000   0.086   0.000
 0.000   0.000   0.000   0.044   0.000  -0.244
-0.056   0.079  -0.031   0.000   0.232   0.000
```

So the whole tensor is:

```
-0.085  -0.194   0.131   0.000   0.063   0.000
 0.000   0.000   0.000  -0.019   0.000  -0.164
-0.067   0.021   0.027   0.000   0.191   0.000
```

Its largest entry has a size of 0.19 ± 0.01 C/m². Worked out again, it changes by 0.001 with every frequency raised by 0.08%, as the tests moved the first frozen mode, with its noise added in quadrature; by 0.005 with the Born charges raised by the program's estimate of their error. In quadrature those give 0.005. With the field's response in HSE06 instead it is 0.20 C/m², which the error bar leaves out.

The same shifts lower the elastic constants by ΛᵀΦ⁻¹Λ/V, from a mean of 188.3 GPa for C₁₁, C₂₂ and C₃₃ with the atoms held to 110.7. At zero field, in GPa, they are:

```
112.8   30.2   36.1    0.0   -1.3    0.0
 30.2  112.7   32.1    0.0    3.0    0.0
 36.1   32.1  106.6    0.0  -11.2    0.0
  0.0    0.0    0.0   30.6    0.0    4.5
 -1.3    3.0  -11.2    0.0   29.5    0.0
  0.0    0.0    0.0    4.5    0.0   35.8
```

The response to a stress is d = e C⁻¹, in pC/N:

```
-0.92  -2.30   2.58   0.00   3.31   0.00
 0.00   0.00   0.00   0.07   0.00  -4.58
-0.90  -0.14   1.33   0.00   6.97   0.00
```

Over all directions, the largest longitudinal coefficient, the charge on two faces for a force across them, is 4.9 ± 0.2 pC/N, along (0.55, -0.01, 0.84). Worked out again, it changes by 0.06 with every frequency raised by 0.08%, as the tests moved the first frozen mode, with its noise added in quadrature; by 0.10 with the Born charges raised by the program's estimate of their error. In quadrature those give 0.11. With the field's response in HSE06 instead it is 4.9 pC/N, which the error bar leaves out. The strained cells' mesh, cutoff and step weren't tested, and aren't in these error bars. In Kelvin's form, which doubles the shear constants, the lowest eigenvalue of the elastic constants is 49.8 GPa.

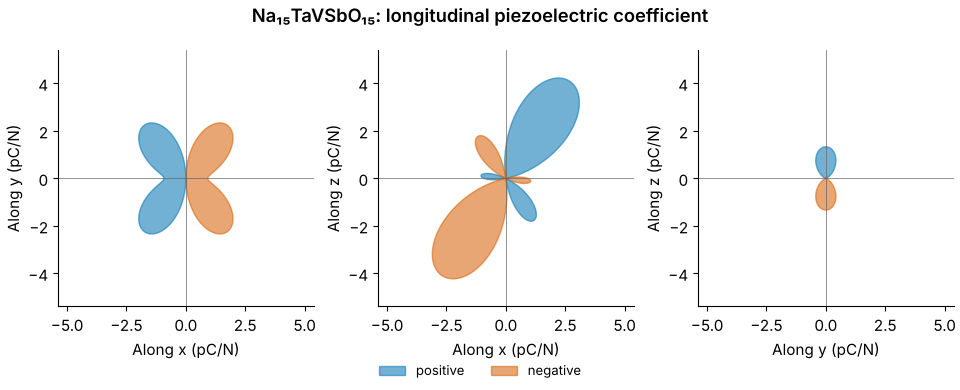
The longitudinal piezoelectric coefficient of polymorph F1 of Na15TaVSbO15 in the three Cartesian planes. The distance from the centre is its size along that direction, and the colour its sign. A plane that looks empty has almost none.

## Polarisation

The point group m is polar. A polarisation has a meaning only against a non-polar reference, and the nearest centrosymmetric arrangement that was found in this cell needs an atom to move by 3.11 Å, so none is given.

## Second harmonics

Third-order perturbation theory in r²SCAN gives the electrons' static second-order susceptibility, half of which is the second-harmonic tensor. In pm/V, with the harmonic's polarisation as rows and the pump's pairs xx, yy, zz, yz, xz and xy as columns, it returned the susceptibility:

```
 1.7125  -0.9297   1.0841   0.0000   0.0614   0.0000
 0.0000   0.0000   0.0000   0.7755   0.0000  -0.9297
 0.0614   0.7755  -3.3853   0.0000   1.0841   0.0000
```

Halved and averaged over the symmetry, that is:

```
 0.856  -0.465   0.542   0.000   0.031   0.000
 0.000   0.000   0.000   0.388   0.000  -0.465
 0.031   0.388  -1.693   0.000   0.542   0.000
```

The largest static second-harmonic coefficient is d₃₃ = -1.69 ± 0.18 pm/V, and the root mean square for a powder is 0.905. That error bar is the program's own bound. These are the limits at long wavelength. The indices' dispersion, which decides whether the phases can be matched, isn't included.

The error bars are numerical, and rounded up. They leave out the functional's own error, which is usually the larger, and all effects of temperature.

```
Our DFT code, r²SCAN+rVV10, the stress and forces of a strained cell: 33 atoms (Cm at rest), 5×4×4 k-points, 500 eV, 8 s (median of 12 runs) on one NVIDIA GB200 GPU
```

## Limits

All values are at 0 K, for a single domain.
